# The electronic properties of each polymorph of NaCr3Cl8O

The nominal charges in NaCr3Cl8O are Na +1, Cr +3, Cl -1 and O -2. A search with a learned interatomic potential found its low states, of which a few were chosen to stand for the rest. The states were relaxed in DFT (VASP 6.6.1, r²SCAN+rVV10, PAW, a cutoff of 600 eV, no spin-orbit coupling and no U), keeping their symmetry. They were picked by the potential's energies, as the lowest states of the close polymorphs and of some unlike ones, with samples of the orderings, so some low states are left out. The relaxations used a coarser k-mesh than the final energies and bands. Spins started parallel, so other magnetic orders weren't tried here. A structure is given by its space group, its conventional cell in Å and degrees, and one atom of each site, with its Wyckoff position and fractional coordinates. Wave vectors and meshes refer to the primitive cell that was calculated, which isn't always the one printed. An atom's neighbours are those within 1.2 times the distance of its nearest, with each distance scaled by the two atoms' covalent radii, and any within the sum of those radii.

The states, with their space group (at a looser tolerance than in the listed structures), their energy in meV per atom above the lowest in DFT and in the learned potential, their volume in Å³/atom, and their r²SCAN+rVV10 gap in eV:
S1 (one ordering of polymorph F1), P-1: 0.0, 0.0, 20.66, 1.26, spin-polarised
S5 (an ordered state, assigned to no polymorph), P-1: +3.4, +2.1, 20.79, 1.32, spin-polarised
F1-4 (an ordering of polymorph F1), Cm: +3.9, +2.9, 20.75, 1.35, spin-polarised
F1-6 (an ordering of polymorph F1), P1: +4.2, +2.9, 20.72, 1.32, spin-polarised
F2-1 (one ordering of polymorph F2), P1: +4.4, +3.2, 20.66, 1.04, spin-polarised
F3-3 (an ordered state), P1: +4.8, +4.0, 20.52, 1.11, spin-polarised
S20 (an ordered state of polymorph F3), P1: +5.3, +4.4, 20.80, 1.10, spin-polarised
F3-1 (an ordered state), P-1: +5.3, +3.5, 20.68, 1.11, spin-polarised
F2-5 (one ordering of polymorph F2), P-1: +5.5, +3.8, 20.61, 1.10, spin-polarised
F3-2 (an ordered state of polymorph F2), P-1: +5.5, +3.8, 20.61, 1.10, spin-polarised
S22 (an ordered state), P1: +6.0, +4.8, 20.59, 0.86, spin-polarised
F3-7 (an ordering of polymorph F3), P1: +6.8, +5.9, 20.64, 1.07, spin-polarised
S29 (an ordered state), P1: +7.0, +6.0, 20.70, 1.16, spin-polarised
S34 (an ordered state), P1: +8.1, +6.8, 20.90, 1.37, spin-polarised
S39 (an ordered state), P1: +8.3, +7.2, 20.66, 1.04, spin-polarised
S54 (an ordered state), P1: +9.8, +8.7, 20.86, 1.38, spin-polarised
F1-60 (an ordering of polymorph F1), P1: +10.1, +8.7, 20.64, 0.73, spin-polarised
F2-38 (an ordering of polymorph F2), P1: +11.1, +8.4, 20.67, 0.53, spin-polarised
S83 (an ordered state), P-1: +11.3, +10.6, 20.54, 1.00, spin-polarised
F3-27 (an ordering of polymorph F3), P1: +11.9, +10.7, 20.85, 1.07, spin-polarised
F2-240 (an ordering of polymorph F2), P1: +16.1, +14.2, 20.79, 0.67, spin-polarised
F3-129 (an ordering of polymorph F3), P1: +17.1, +15.9, 20.86, 0.48, spin-polarised
F1-SQS (a special quasirandom structure of polymorph F1), P1: +31.6, +26.2, 20.94, metal, spin-polarised
S431 (an ordered state), P1: +34.2, +31.5, 23.17, 1.39, spin-polarised
S588 (an ordered state), Cm: +38.3, +37.0, 21.40, 1.20, spin-polarised

The polymorphs in DFT, with the static energy of the lowest state calculated for each, in meV per atom above the lowest of all and then against the competing mixture:
F1: 0.0, +70.1
F2: +4.4, +74.5
F3-3: +4.8, +74.9
F3-1: +5.3, +75.4
F3: +5.3, +75.4
S22: +6.0, +76.2
S29: +7.0, +77.1
S34: +8.1, +78.2
S39: +8.3, +78.4
S54: +9.8, +79.9
S83: +11.3, +81.4
S431: +34.2, +104.3
S588: +38.3, +108.4
In static DFT NaCr3Cl8O lies 70.1 meV/atom above Cr2O3, CrCl3 and NaCl, which are DFT's lowest mixture of the solids that the potential put in a mixture at any temperature. With the potential's free energies shifted by DFT, the lowest polymorph with DFT and its free energy above the products in meV per atom are F1 at +68.6 at 100 K, F1 at +67.1 at 300 K, F1 at +66.0 at 450 K, F1 at +64.8 at 600 K and F1 at +61.6 at 900 K. On that basis, at 100, 300, 450 and 600 K NaCr3Cl8O is unstable, and would split into Cr2O3, CrCl3 and NaCl; at 900 K it is unstable, and would split into Cr2O3, CrCl3 and Na3CrCl6.

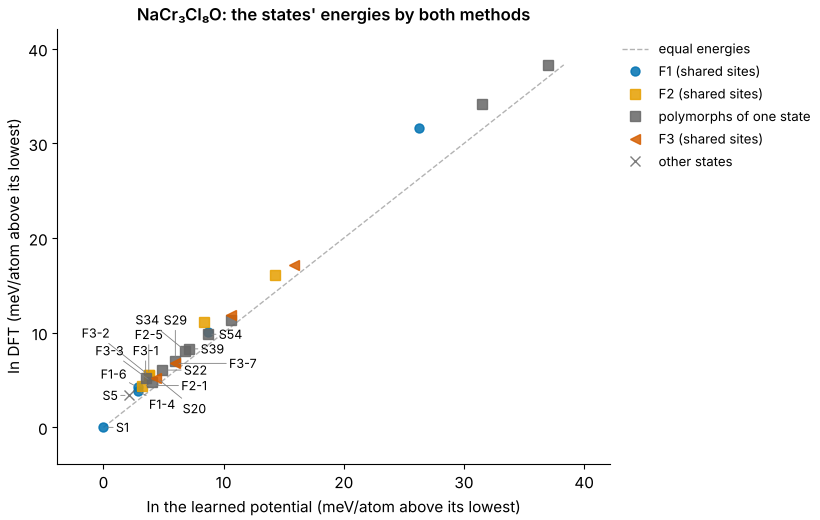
The static energies of the 25 states relaxed in r²SCAN+rVV10 against the learned potential's, by polymorph. Both put S1 lowest. After a common shift the two differ by 1.0 meV/atom, as a root mean square.

## Each polymorph's properties

Each polymorph has its own properties, averaged over its own orderings and no others. An ordering's share is the potential's, for all the orderings that it stands for, times the Boltzmann factor of what DFT changes in the energy of its cell. Where one ordering's DFT energy is rough, its polymorph keeps the potential's shares, and DFT moves no weight. An error of 1 meV per atom in a large cell is several kT, so DFT's shares can fall on one ordering by chance, and the average under the potential's own shares follows in brackets. The spread is that over the orderings. The polymorphs' properties are for static structures, with no thermal expansion and no shift of the gap by vibrations.

Polymorph F1 at 100 K: S1 100%. That is 1.0 effective orderings, and the weights are the potential's.
volume: 20.66 Å³/atom
r²SCAN+rVV10 gap: 1.263 eV
r²SCAN+rVV10 direct gap: 1.313 eV
net moment: 0.692 μB/atom
mean inverse hole mass: 0.12 per electron mass
mean inverse electron mass: 0.27 per electron mass

Polymorph F1 at 200 K: S1 100%. That is 1.0 effective orderings, and DFT moved 0.3% of the weight.
volume: 20.66 Å³/atom, spread 0.00 (20.66)
r²SCAN+rVV10 gap: 1.263 eV, spread 0.001 (1.264)
r²SCAN+rVV10 direct gap: 1.313 eV, spread 0.001 (1.313)
net moment: 0.692 μB/atom
mean inverse hole mass: 0.12 per electron mass, spread 0.00 (0.12)
mean inverse electron mass: 0.27 per electron mass, spread 0.00 (0.27)

Polymorph F1 at 300 K: S1 100%. That is 1.0 effective orderings, and DFT moved 4.7% of the weight.
volume: 20.67 Å³/atom, spread 0.01 (20.67)
r²SCAN+rVV10 gap: 1.264 eV, spread 0.005 (1.267)
r²SCAN+rVV10 direct gap: 1.313 eV, spread 0.004 (1.314)
net moment: 0.692 μB/atom
mean inverse hole mass: 0.12 per electron mass, spread 0.00 (0.11)
mean inverse electron mass: 0.27 per electron mass, spread 0.00 (0.27)

Polymorph F1 at 450 K: S1 93%, F1-6 4.3%, F1-4 2.5%. That is 1.1 effective orderings, and DFT moved 22% of the weight.
volume: 20.67 Å³/atom, spread 0.02 (20.68)
r²SCAN+rVV10 gap: 1.266 eV, spread 0.032 (1.274)
r²SCAN+rVV10 direct gap: 1.313 eV, spread 0.031 (1.312)
net moment: 0.692 μB/atom
mean inverse hole mass: 0.11 per electron mass, spread 0.01 (0.11)
mean inverse electron mass: 0.27 per electron mass, spread 0.02 (0.25)

Polymorph F1 at 600 K: S1 74%, F1-6 16%, F1-4 6.3%, F1-60 3.2%. That is 1.7 effective orderings, and DFT moved 30% of the weight.
volume: 20.68 Å³/atom, spread 0.03 (20.69)
r²SCAN+rVV10 gap: 1.260 eV, spread 0.100 (1.252)
r²SCAN+rVV10 direct gap: 1.299 eV, spread 0.105 (1.278)
net moment: 0.692 μB/atom
mean inverse hole mass: 0.11 per electron mass, spread 0.02 (0.10)
mean inverse electron mass: 0.25 per electron mass, spread 0.04 (0.23)

Polymorph F1 at 750 K: S1 50%, F1-6 28%, F1-60 13%, F1-4 8.6%. That is 2.8 effective orderings, and DFT moved 24% of the weight.
volume: 20.68 Å³/atom, spread 0.03 (20.69)
r²SCAN+rVV10 gap: 1.216 eV, spread 0.190 (1.187)
r²SCAN+rVV10 direct gap: 1.243 eV, spread 0.200 (1.203)
net moment: 0.692 μB/atom
mean inverse hole mass: 0.10 per electron mass, spread 0.03 (0.09)
mean inverse electron mass: 0.23 per electron mass, spread 0.04 (0.21)

Polymorph F1 at 900 K: F1-6 33%, S1 30%, F1-60 29%, F1-4 8.3%. That is 3.5 effective orderings, and DFT moved 15% of the weight.
volume: 20.68 Å³/atom, spread 0.04 (20.69)
r²SCAN+rVV10 gap: 1.134 eV, spread 0.258 (1.101)
r²SCAN+rVV10 direct gap: 1.151 eV, spread 0.268 (1.111)
net moment: 0.692 μB/atom
mean inverse hole mass: 0.09 per electron mass, spread 0.04 (0.08)
mean inverse electron mass: 0.21 per electron mass, spread 0.04 (0.20)

Polymorph F1 at 1050 K: F1-60 46%, F1-6 30%, S1 17%, F1-4 6.8%. That is 3.0 effective orderings, and DFT moved 9.0% of the weight.
volume: 20.68 Å³/atom, spread 0.04 (20.68)
r²SCAN+rVV10 gap: 1.043 eV, spread 0.285 (1.016)
r²SCAN+rVV10 direct gap: 1.054 eV, spread 0.294 (1.023)
net moment: 0.692 μB/atom
mean inverse hole mass: 0.07 per electron mass, spread 0.04 (0.07)
mean inverse electron mass: 0.20 per electron mass, spread 0.04 (0.19)

Polymorph F1 at 1200 K: F1-60 59%, F1-6 25%, S1 10%, F1-4 5.1%. That is 2.3 effective orderings, and DFT moved 5.2% of the weight.
volume: 20.67 Å³/atom, spread 0.04 (20.67)
r²SCAN+rVV10 gap: 0.966 eV, spread 0.282 (0.947)
r²SCAN+rVV10 direct gap: 0.973 eV, spread 0.290 (0.951)
net moment: 0.692 μB/atom
mean inverse hole mass: 0.06 per electron mass, spread 0.04 (0.06)
mean inverse electron mass: 0.19 per electron mass, spread 0.03 (0.19)

Polymorph F1 at 1500 K: F1-60 77%, F1-6 16%, S1 3.9%, F1-4 2.8%. That is 1.6 effective orderings, and DFT moved 1.9% of the weight.
volume: 20.66 Å³/atom, spread 0.03 (20.66)
r²SCAN+rVV10 gap: 0.864 eV, spread 0.243 (0.856)
r²SCAN+rVV10 direct gap: 0.867 eV, spread 0.248 (0.858)
net moment: 0.692 μB/atom
mean inverse hole mass: 0.05 per electron mass, spread 0.03 (0.05)
mean inverse electron mass: 0.18 per electron mass, spread 0.02 (0.18)

Polymorph F1 at 1800 K: F1-60 86%, F1-6 10%, S1 1.8%, F1-4 1.6%. That is 1.3 effective orderings, and DFT moved 0.8% of the weight.
volume: 20.65 Å³/atom, spread 0.03 (20.65)
r²SCAN+rVV10 gap: 0.811 eV, spread 0.199 (0.807)
r²SCAN+rVV10 direct gap: 0.813 eV, spread 0.202 (0.809)
net moment: 0.692 μB/atom
mean inverse hole mass: 0.04 per electron mass, spread 0.03 (0.04)
mean inverse electron mass: 0.18 per electron mass, spread 0.02 (0.18)

Polymorph F2 at 100 K: F2-1 100%. That is 1.0 effective orderings, and DFT moved 3.7% of the weight.
volume: 20.66 Å³/atom, spread 0.00 (20.66)
r²SCAN+rVV10 gap: 1.036 eV, spread 0.003 (1.039)
r²SCAN+rVV10 direct gap: 1.080 eV, spread 0.001 (1.081)
net moment: 0.692 μB/atom
mean inverse hole mass: 0.09 per electron mass, spread 0.00 (0.09)
mean inverse electron mass: 0.25 per electron mass, spread 0.00 (0.25)

Polymorph F2 at 200 K: F2-1 95%, F2-5 4.9%. That is 1.1 effective orderings, and DFT moved 15% of the weight.
volume: 20.66 Å³/atom, spread 0.01 (20.65)
r²SCAN+rVV10 gap: 1.039 eV, spread 0.013 (1.048)
r²SCAN+rVV10 direct gap: 1.081 eV, spread 0.007 (1.086)
net moment: 0.692 μB/atom
mean inverse hole mass: 0.09 per electron mass, spread 0.01 (0.08)
mean inverse electron mass: 0.25 per electron mass, spread 0.02 (0.23)

Polymorph F2 at 300 K: F2-1 85%, F2-5 15%. That is 1.3 effective orderings, and DFT moved 18% of the weight.
volume: 20.65 Å³/atom, spread 0.02 (20.64)
r²SCAN+rVV10 gap: 1.045 eV, spread 0.024 (1.054)
r²SCAN+rVV10 direct gap: 1.085 eV, spread 0.015 (1.088)
net moment: 0.692 μB/atom
mean inverse hole mass: 0.08 per electron mass, spread 0.01 (0.08)
mean inverse electron mass: 0.24 per electron mass, spread 0.04 (0.22)

Polymorph F2 at 450 K: F2-1 70%, F2-5 29%. That is 1.7 effective orderings, and DFT moved 18% of the weight.
volume: 20.64 Å³/atom, spread 0.02 (20.64)
r²SCAN+rVV10 gap: 1.050 eV, spread 0.057 (1.036)
r²SCAN+rVV10 direct gap: 1.085 eV, spread 0.054 (1.065)
net moment: 0.692 μB/atom
mean inverse hole mass: 0.08 per electron mass, spread 0.02 (0.07)
mean inverse electron mass: 0.22 per electron mass, spread 0.05 (0.20)

Polymorph F2 at 600 K: F2-1 56%, F2-5 39%, F2-38 5.1%. That is 2.2 effective orderings, and DFT moved 18% of the weight.
volume: 20.64 Å³/atom, spread 0.03 (20.64)
r²SCAN+rVV10 gap: 1.033 eV, spread 0.123 (0.976)
r²SCAN+rVV10 direct gap: 1.063 eV, spread 0.126 (1.001)
net moment: 0.692 μB/atom
mean inverse hole mass: 0.07 per electron mass, spread 0.02 (0.06)
mean inverse electron mass: 0.21 per electron mass, spread 0.05 (0.19)

Polymorph F2 at 750 K: F2-1 43%, F2-5 41%, F2-38 14%, F2-240 2.6%. That is 2.7 effective orderings, and DFT moved 17% of the weight.
volume: 20.64 Å³/atom, spread 0.04 (20.65)
r²SCAN+rVV10 gap: 0.983 eV, spread 0.194 (0.894)
r²SCAN+rVV10 direct gap: 1.009 eV, spread 0.200 (0.915)
net moment: 0.692 μB/atom
mean inverse hole mass: 0.06 per electron mass, spread 0.02 (0.05)
mean inverse electron mass: 0.19 per electron mass, spread 0.06 (0.18)

Polymorph F2 at 900 K: F2-5 37%, F2-1 31%, F2-38 24%, F2-240 8.1%. That is 3.4 effective orderings, and DFT moved 18% of the weight.
volume: 20.65 Å³/atom, spread 0.05 (20.66)
r²SCAN+rVV10 gap: 0.910 eV, spread 0.240 (0.817)
r²SCAN+rVV10 direct gap: 0.931 eV, spread 0.248 (0.834)
net moment: 0.692 μB/atom
mean inverse hole mass: 0.06 per electron mass, spread 0.02 (0.05)
mean inverse electron mass: 0.17 per electron mass, spread 0.06 (0.16)

Polymorph F2 at 1050 K: F2-38 31%, F2-5 30%, F2-1 22%, F2-240 17%. That is 3.8 effective orderings, and DFT moved 16% of the weight.
volume: 20.67 Å³/atom, spread 0.06 (20.67)
r²SCAN+rVV10 gap: 0.836 eV, spread 0.253 (0.758)
r²SCAN+rVV10 direct gap: 0.853 eV, spread 0.262 (0.772)
net moment: 0.692 μB/atom
mean inverse hole mass: 0.05 per electron mass, spread 0.02 (0.04)
mean inverse electron mass: 0.15 per electron mass, spread 0.07 (0.15)

Polymorph F2 at 1200 K: F2-38 35%, F2-240 27%, F2-5 24%, F2-1 15%. That is 3.7 effective orderings, and DFT moved 13% of the weight.
volume: 20.69 Å³/atom, spread 0.07 (20.69)
r²SCAN+rVV10 gap: 0.776 eV, spread 0.243 (0.718)
r²SCAN+rVV10 direct gap: 0.790 eV, spread 0.251 (0.730)
net moment: 0.692 μB/atom
mean inverse hole mass: 0.04 per electron mass, spread 0.02 (0.04)
mean inverse electron mass: 0.13 per electron mass, spread 0.07 (0.13)

Polymorph F2 at 1500 K: F2-240 46%, F2-38 34%, F2-5 14%, F2-1 7.0%. That is 2.9 effective orderings, and DFT moved 9.2% of the weight.
volume: 20.72 Å³/atom, spread 0.07 (20.71)
r²SCAN+rVV10 gap: 0.707 eV, spread 0.199 (0.675)
r²SCAN+rVV10 direct gap: 0.716 eV, spread 0.206 (0.684)
net moment: 0.692 μB/atom
mean inverse hole mass: 0.04 per electron mass, spread 0.02 (0.04)
mean inverse electron mass: 0.10 per electron mass, spread 0.07 (0.11)

Polymorph F2 at 1800 K: F2-240 60%, F2-38 28%, F2-5 8.0%, F2-1 3.6%. That is 2.2 effective orderings, and DFT moved 6.6% of the weight.
volume: 20.74 Å³/atom, spread 0.07 (20.73)
r²SCAN+rVV10 gap: 0.678 eV, spread 0.159 (0.661)
r²SCAN+rVV10 direct gap: 0.686 eV, spread 0.164 (0.668)
net moment: 0.692 μB/atom
mean inverse hole mass: 0.04 per electron mass, spread 0.01 (0.03)
mean inverse electron mass: 0.08 per electron mass, spread 0.07 (0.09)

Polymorph F3-3, which is taken as one ordered structure:
volume: 20.52 Å³/atom
r²SCAN+rVV10 gap: 1.113 eV
r²SCAN+rVV10 direct gap: 1.124 eV
net moment: 0.692 μB/atom
mean inverse hole mass: 0.09 per electron mass
mean inverse electron mass: 0.31 per electron mass

Polymorph F3-1, which is taken as one ordered structure:
volume: 20.68 Å³/atom
r²SCAN+rVV10 gap: 1.113 eV
r²SCAN+rVV10 direct gap: 1.123 eV
net moment: 0.692 μB/atom
mean inverse hole mass: 0.13 per electron mass
mean inverse electron mass: 0.20 per electron mass

Polymorph F3 at 100 K: S20 100%. That is 1.0 effective orderings, and DFT moved 0.1% of the weight.
volume: 20.80 Å³/atom, spread 0.01 (20.80)
r²SCAN+rVV10 gap: 1.099 eV, spread 0.001 (1.099)
r²SCAN+rVV10 direct gap: 1.141 eV, spread 0.003 (1.141)
net moment: 0.692 μB/atom
mean inverse hole mass: 0.05 per electron mass, spread 0.00 (0.05)
mean inverse electron mass: 0.24 per electron mass, spread 0.01 (0.24)

Polymorph F3 at 200 K: S20 92%, F3-7 8.3%. That is 1.2 effective orderings, and DFT moved 0.9% of the weight.
volume: 20.79 Å³/atom, spread 0.04 (20.79)
r²SCAN+rVV10 gap: 1.097 eV, spread 0.007 (1.097)
r²SCAN+rVV10 direct gap: 1.136 eV, spread 0.017 (1.136)
net moment: 0.692 μB/atom
mean inverse hole mass: 0.05 per electron mass, spread 0.00 (0.05)
mean inverse electron mass: 0.23 per electron mass, spread 0.06 (0.23)

Polymorph F3 at 300 K: S20 74%, F3-7 25%. That is 1.6 effective orderings, and DFT moved 1.5% of the weight.
volume: 20.76 Å³/atom, spread 0.07 (20.76)
r²SCAN+rVV10 gap: 1.093 eV, spread 0.011 (1.093)
r²SCAN+rVV10 direct gap: 1.125 eV, spread 0.027 (1.126)
net moment: 0.692 μB/atom
mean inverse hole mass: 0.05 per electron mass, spread 0.00 (0.05)
mean inverse electron mass: 0.18 per electron mass, spread 0.10 (0.19)

Polymorph F3 at 450 K: S20 52%, F3-7 46%, F3-27 2.3%. That is 2.1 effective orderings, and DFT moved 2.0% of the weight.
volume: 20.73 Å³/atom, spread 0.08 (20.73)
r²SCAN+rVV10 gap: 1.087 eV, spread 0.014 (1.087)
r²SCAN+rVV10 direct gap: 1.111 eV, spread 0.032 (1.111)
net moment: 0.692 μB/atom
mean inverse hole mass: 0.06 per electron mass, spread 0.01 (0.06)
mean inverse electron mass: 0.13 per electron mass, spread 0.12 (0.14)

Polymorph F3 at 600 K: F3-7 52%, S20 36%, F3-27 12%. That is 2.4 effective orderings, and DFT moved 5.0% of the weight.
volume: 20.72 Å³/atom, spread 0.09 (20.73)
r²SCAN+rVV10 gap: 1.080 eV, spread 0.034 (1.079)
r²SCAN+rVV10 direct gap: 1.098 eV, spread 0.044 (1.096)
net moment: 0.692 μB/atom
mean inverse hole mass: 0.06 per electron mass, spread 0.01 (0.06)
mean inverse electron mass: 0.10 per electron mass, spread 0.11 (0.11)

Polymorph F3 at 750 K: F3-7 48%, F3-27 27%, S20 24%, F3-129 1.7%. That is 2.8 effective orderings, and DFT moved 7.2% of the weight.
volume: 20.74 Å³/atom, spread 0.09 (20.75)
r²SCAN+rVV10 gap: 1.068 eV, spread 0.078 (1.064)
r²SCAN+rVV10 direct gap: 1.081 eV, spread 0.083 (1.077)
net moment: 0.692 μB/atom
mean inverse hole mass: 0.07 per electron mass, spread 0.01 (0.07)
mean inverse electron mass: 0.09 per electron mass, spread 0.09 (0.09)

Polymorph F3 at 900 K: F3-27 41%, F3-7 38%, S20 16%, F3-129 5.1%. That is 2.9 effective orderings, and DFT moved 7.0% of the weight.
volume: 20.76 Å³/atom, spread 0.10 (20.77)
r²SCAN+rVV10 gap: 1.044 eV, spread 0.132 (1.038)
r²SCAN+rVV10 direct gap: 1.054 eV, spread 0.135 (1.048)
net moment: 0.692 μB/atom
mean inverse hole mass: 0.07 per electron mass, spread 0.02 (0.07)
mean inverse electron mass: 0.08 per electron mass, spread 0.08 (0.09)

Polymorph F3 at 1050 K: F3-27 50%, F3-7 30%, F3-129 11%, S20 10%. That is 2.8 effective orderings, and DFT moved 5.6% of the weight.
volume: 20.78 Å³/atom, spread 0.09 (20.79)
r²SCAN+rVV10 gap: 1.009 eV, spread 0.183 (1.002)
r²SCAN+rVV10 direct gap: 1.017 eV, spread 0.185 (1.010)
net moment: 0.692 μB/atom
mean inverse hole mass: 0.07 per electron mass, spread 0.02 (0.07)
mean inverse electron mass: 0.08 per electron mass, spread 0.07 (0.09)

Polymorph F3 at 1200 K: F3-27 53%, F3-7 22%, F3-129 18%, S20 6.8%. That is 2.7 effective orderings, and DFT moved 4.1% of the weight.
volume: 20.80 Å³/atom, spread 0.09 (20.81)
r²SCAN+rVV10 gap: 0.966 eV, spread 0.226 (0.959)
r²SCAN+rVV10 direct gap: 0.973 eV, spread 0.227 (0.966)
net moment: 0.692 μB/atom
mean inverse hole mass: 0.07 per electron mass, spread 0.03 (0.07)
mean inverse electron mass: 0.08 per electron mass, spread 0.06 (0.09)

Polymorph F3 at 1500 K: F3-27 50%, F3-129 33%, F3-7 13%, S20 3.3%. That is 2.6 effective orderings, and DFT moved 2.1% of the weight.
volume: 20.82 Å³/atom, spread 0.07 (20.83)
r²SCAN+rVV10 gap: 0.872 eV, spread 0.278 (0.867)
r²SCAN+rVV10 direct gap: 0.878 eV, spread 0.278 (0.873)
net moment: 0.692 μB/atom
mean inverse hole mass: 0.06 per electron mass, spread 0.03 (0.06)
mean inverse electron mass: 0.09 per electron mass, spread 0.04 (0.09)

Polymorph F3 at 1800 K: F3-129 48%, F3-27 42%, F3-7 7.8%, S20 1.8%. That is 2.4 effective orderings, and DFT moved 1.1% of the weight.
volume: 20.84 Å³/atom, spread 0.06 (20.84)
r²SCAN+rVV10 gap: 0.786 eV, spread 0.293 (0.782)
r²SCAN+rVV10 direct gap: 0.791 eV, spread 0.294 (0.788)
net moment: 0.692 μB/atom
mean inverse hole mass: 0.05 per electron mass, spread 0.03 (0.05)
mean inverse electron mass: 0.09 per electron mass, spread 0.03 (0.09)

Polymorph S22, which is taken as one ordered structure:
volume: 20.59 Å³/atom
r²SCAN+rVV10 gap: 0.857 eV
r²SCAN+rVV10 direct gap: 0.879 eV
net moment: 0.692 μB/atom
mean inverse hole mass: 0.10 per electron mass
mean inverse electron mass: 0.12 per electron mass

Polymorph S29, which is taken as one ordered structure:
volume: 20.70 Å³/atom
r²SCAN+rVV10 gap: 1.156 eV
r²SCAN+rVV10 direct gap: 1.169 eV
net moment: 0.692 μB/atom
mean inverse hole mass: 0.10 per electron mass
mean inverse electron mass: 0.09 per electron mass

Polymorph S34, which is taken as one ordered structure:
volume: 20.90 Å³/atom
r²SCAN+rVV10 gap: 1.371 eV
r²SCAN+rVV10 direct gap: 1.401 eV
net moment: 0.692 μB/atom
mean inverse hole mass: 0.07 per electron mass
mean inverse electron mass: 0.20 per electron mass

Polymorph S39, which is taken as one ordered structure:
volume: 20.66 Å³/atom
r²SCAN+rVV10 gap: 1.040 eV
r²SCAN+rVV10 direct gap: 1.045 eV
net moment: 0.692 μB/atom
mean inverse hole mass: 0.08 per electron mass
mean inverse electron mass: 0.08 per electron mass

Polymorph S54, which is taken as one ordered structure:
volume: 20.86 Å³/atom
r²SCAN+rVV10 gap: 1.384 eV
r²SCAN+rVV10 direct gap: 1.425 eV
net moment: 0.692 μB/atom
mean inverse hole mass: 0.09 per electron mass
mean inverse electron mass: 0.18 per electron mass

Polymorph S83, which is taken as one ordered structure:
volume: 20.54 Å³/atom
r²SCAN+rVV10 gap: 0.999 eV
r²SCAN+rVV10 direct gap: 1.051 eV
net moment: 0.692 μB/atom
mean inverse hole mass: 0.12 per electron mass
mean inverse electron mass: 0.23 per electron mass

Polymorph S431, which is taken as one ordered structure:
volume: 23.17 Å³/atom
r²SCAN+rVV10 gap: 1.389 eV
r²SCAN+rVV10 direct gap: 1.406 eV
net moment: 0.692 μB/atom
mean inverse hole mass: 0.13 per electron mass
mean inverse electron mass: -0.10 per electron mass (negative, so the band's curvature isn't resolved)

Polymorph S588, which is taken as one ordered structure:
volume: 21.40 Å³/atom
r²SCAN+rVV10 gap: 1.197 eV
r²SCAN+rVV10 direct gap: 1.256 eV
net moment: 0.692 μB/atom
mean inverse hole mass: 0.16 per electron mass
mean inverse electron mass: 0.72 per electron mass

The average r²SCAN+rVV10 gap of polymorph F1 at 300 K, as each ordering's share times its value:
S1: 0.9950 × 1.263 = 1.2570
F1-4: 0.0027 × 1.349 = 0.0036
F1-6: 0.0023 × 1.316 = 0.0030
The sum is 1.2636 over shares of 1.0000, which gives 1.264 eV.

The average r²SCAN+rVV10 gap of polymorph F1 at 900 K, as each ordering's share times its value:
F1-6: 0.3268 × 1.316 = 0.4300
S1: 0.3000 × 1.263 = 0.3790
F1-60: 0.2901 × 0.733 = 0.2126
F1-4: 0.0831 × 1.349 = 0.1121
The sum is 1.1337 over shares of 1.0000, which gives 1.134 eV.

The average r²SCAN+rVV10 gap of polymorph F2 at 300 K, as each ordering's share times its value:
F2-1: 0.8539 × 1.036 = 0.8849
F2-5: 0.1458 × 1.099 = 0.1602
The sum is 1.0451 over shares of 0.9997, which gives 1.045 eV.

The average r²SCAN+rVV10 gap of polymorph F2 at 900 K, as each ordering's share times its value:
F2-5: 0.3714 × 1.099 = 0.4082
F2-1: 0.3106 × 1.036 = 0.3219
F2-38: 0.2367 × 0.528 = 0.1249
F2-240: 0.0813 × 0.672 = 0.0546
The sum is 0.9096 over shares of 1.0000, which gives 0.910 eV.

The average r²SCAN+rVV10 gap of polymorph F3 at 300 K, as each ordering's share times its value:
S20: 0.7447 × 1.099 = 0.8184
F3-7: 0.2545 × 1.074 = 0.2733
F3-27: 0.0008 × 1.065 = 0.0009
The sum is 1.0926 over shares of 1.0000, which gives 1.093 eV.

The average r²SCAN+rVV10 gap of polymorph F3 at 900 K, as each ordering's share times its value:
F3-27: 0.4079 × 1.065 = 0.4346
F3-7: 0.3849 × 1.074 = 0.4133
S20: 0.1559 × 1.099 = 0.1713
F3-129: 0.0513 × 0.480 = 0.0247
The sum is 1.0439 over shares of 1.0000, which gives 1.044 eV.

The mean density of states of polymorph F1 at 300 K, per eV and atom, every 0.2 eV from -8 eV, with each ordering's valence top or Fermi level at 0:
0.00 0.00 0.00 0.00 0.00 0.00 0.00 0.00 0.00 0.07 0.28 0.55 0.67 0.86 1.21 1.34 1.22 1.15 1.23 0.97 0.89 0.91 0.94 1.04 1.15 1.27 1.24 1.16 1.12 0.81 0.52 0.79 0.68 0.75 0.43 0.21 0.27 0.10 0.00 0.15 0.22 0.01 0.00 0.00 0.00 0.00 0.12 0.63 0.66 0.14 0.23 0.58 0.95 1.06 1.19 1.04 0.32 0.08 0.27 0.34 0.23 0.23 0.01 0.00 0.00 0.00 0.00 0.01 0.01 0.02 0.04

The mean density of states of polymorph F1 at 900 K, per eV and atom, every 0.2 eV from -8 eV, with each ordering's valence top or Fermi level at 0:
0.00 0.00 0.00 0.00 0.00 0.00 0.00 0.01 0.06 0.17 0.36 0.59 0.77 0.95 1.18 1.29 1.21 1.13 1.16 0.98 0.93 0.92 0.97 1.09 1.15 1.20 1.20 1.12 1.01 0.83 0.62 0.70 0.62 0.65 0.42 0.25 0.21 0.09 0.05 0.16 0.17 0.01 0.00 0.01 0.05 0.09 0.19 0.54 0.57 0.29 0.36 0.65 0.94 1.01 1.06 0.86 0.31 0.15 0.30 0.29 0.21 0.16 0.03 0.00 0.00 0.00 0.01 0.02 0.03 0.04 0.07

The mean density of states of polymorph F2 at 300 K, per eV and atom, every 0.2 eV from -8 eV, with each ordering's valence top or Fermi level at 0:
0.00 0.00 0.00 0.00 0.00 0.00 0.00 0.00 0.03 0.19 0.40 0.52 0.68 1.01 1.22 1.20 1.19 1.16 1.17 1.00 0.99 0.94 0.99 1.08 1.12 1.21 1.18 1.19 1.02 0.78 0.63 0.78 0.57 0.44 0.43 0.34 0.31 0.08 0.02 0.19 0.17 0.01 0.00 0.00 0.00 0.10 0.41 0.42 0.37 0.41 0.43 0.67 0.81 1.04 1.04 0.79 0.42 0.16 0.28 0.27 0.29 0.18 0.01 0.00 0.00 0.00 0.01 0.01 0.02 0.05 0.09

The mean density of states of polymorph F2 at 900 K, per eV and atom, every 0.2 eV from -8 eV, with each ordering's valence top or Fermi level at 0:
0.00 0.00 0.00 0.00 0.00 0.00 0.03 0.08 0.15 0.30 0.50 0.68 0.83 1.05 1.19 1.18 1.16 1.10 1.11 1.01 1.00 0.98 1.02 1.11 1.13 1.16 1.12 1.06 0.98 0.80 0.61 0.64 0.51 0.39 0.35 0.27 0.22 0.10 0.06 0.14 0.16 0.01 0.01 0.08 0.15 0.18 0.37 0.43 0.42 0.53 0.53 0.72 0.82 0.85 0.83 0.65 0.39 0.18 0.28 0.24 0.23 0.14 0.02 0.01 0.00 0.00 0.01 0.02 0.04 0.07 0.12

The mean density of states of polymorph F3 at 300 K, per eV and atom, every 0.2 eV from -8 eV, with each ordering's valence top or Fermi level at 0:
0.00 0.00 0.00 0.00 0.00 0.00 0.00 0.00 0.01 0.16 0.36 0.51 0.68 0.96 1.26 1.28 1.21 1.13 1.14 0.98 0.97 0.92 0.99 1.06 1.12 1.22 1.22 1.23 1.10 0.69 0.64 0.77 0.60 0.50 0.47 0.30 0.24 0.10 0.04 0.16 0.17 0.01 0.00 0.00 0.00 0.05 0.34 0.45 0.47 0.32 0.43 0.58 0.92 1.02 1.08 0.84 0.41 0.17 0.28 0.26 0.27 0.18 0.01 0.00 0.00 0.00 0.00 0.01 0.03 0.06 0.09

The mean density of states of polymorph F3 at 900 K, per eV and atom, every 0.2 eV from -8 eV, with each ordering's valence top or Fermi level at 0:
0.00 0.00 0.00 0.00 0.00 0.00 0.01 0.02 0.04 0.18 0.39 0.54 0.70 0.96 1.23 1.26 1.18 1.16 1.14 1.00 0.96 0.93 0.99 1.06 1.12 1.18 1.17 1.23 1.13 0.73 0.64 0.70 0.59 0.50 0.50 0.26 0.22 0.12 0.02 0.16 0.18 0.01 0.00 0.02 0.03 0.09 0.29 0.47 0.47 0.36 0.45 0.64 0.84 0.98 1.07 0.83 0.39 0.14 0.30 0.29 0.23 0.18 0.01 0.00 0.00 0.00 0.01 0.01 0.03 0.06 0.09

